# Native point defects: LuGa2W3, polymorph S1

LuGa2W3 is treated as an alloy, with no charges.

## The set-up

The host is state S1. Its space group is P2_1/m, with 24 atoms in its smallest cell.

Each defect is put in a supercell of 96 atoms, whose edges are 10.99, 10.99 and 14.26 Å and whose angles are 86.0°, 94.0° and 73.4°. A defect lies 10.99 Å from its nearest image. The supercell's vectors are the rows (−2, −1, 0), (−2, 1, 0) and (0, 0, −1) in the small cell's. The cell is held at the perfect crystal's size and shape, as suits a dilute defect, and all the atoms move, with no symmetry imposed.

The energies are from VASP in r²SCAN+rVV10, with plane waves to 330 eV and lighter PAW datasets than the crystal's own relaxation had, as is usual for supercells. The supercell's k-mesh is 2×2×2, with a Gaussian smearing of 0.1 eV. The atoms are relaxed on it. A mesh with one more point along each axis then gives the energies that are used, and the difference measures their error. VASP's output for the small cell, with these settings, ended as follows.

```
       N       E                     dE             d eps       ncg     rms          rms(c)
...
DAV:   4    -0.859846521618E+03   -0.32249E-01   -0.22774E-01 20871   0.246E+00    0.539E-01
DAV:   5    -0.859850468840E+03   -0.39472E-02   -0.34048E-02 18567   0.917E-01    0.383E-01
DAV:   6    -0.859851841629E+03   -0.13728E-02   -0.60721E-03 19557   0.149E+00    0.244E-01
DAV:   7    -0.859853788053E+03   -0.19464E-02   -0.29366E-03 20979   0.600E-01    0.809E-02
DAV:   8    -0.859853854786E+03   -0.66733E-04   -0.95801E-04 18747   0.235E-01    0.479E-02
DAV:   9    -0.859853839328E+03    0.15457E-04   -0.17936E-04 17190   0.144E-01    0.331E-02
DAV:  10    -0.859853852998E+03   -0.13669E-04   -0.63631E-05 11664   0.351E-02    0.304E-02
DAV:  11    -0.859853853161E+03   -0.16304E-06   -0.17375E-05  9720   0.151E-01
   1 F= -.85985385E+03 E0= -.85984083E+03  d E =-.260492E-01

  free  energy   TOTEN  =      -859.85385316 eV
  energy  without entropy=     -859.82780399  energy(sigma->0) =     -859.84082858
```

The perfect supercell's runs took 134 min of wall time on 16 CPU cores. VASP's last iterations for it, and its energy in eV, were these.

```
       N       E                     dE             d eps       ncg     rms          rms(c)
DAV:   1    -0.343936087813E+04   -0.34394E+04   -0.77362E-01 16128   0.257E+00    0.750E-01
DAV:   2    -0.343931247559E+04    0.48403E-01   -0.55304E-01 16888   0.338E+00    0.518E-01
DAV:   3    -0.343928778442E+04    0.24691E-01   -0.99537E-02 16552   0.130E+00    0.187E-01
DAV:   4    -0.343928947167E+04   -0.16872E-02   -0.36228E-02 14472   0.533E-01    0.100E-01
DAV:   5    -0.343928941543E+04    0.56243E-04   -0.65068E-03 13504   0.407E-01    0.933E-02
DAV:   6    -0.343928944292E+04   -0.27496E-04   -0.93544E-04  8824   0.105E-01
   1 F= -.34392894E+04 E0= -.34392492E+04  d E =-.804216E-01

  free  energy   TOTEN  =     -3439.28944292 eV
  energy  without entropy=    -3439.20902128  energy(sigma->0) =    -3439.24923210
```

With the second sampling of k, which measures the error of the first, it gave this.

```
   1 F= -.34394792E+04 E0= -.34394165E+04  d E =-.125345E+00
```

With these settings the largest force in the small cell was 0.133 eV/Å, so its atoms were relaxed again, which left 0.097 eV/Å on a 8×5×3 mesh. All the work on the small cell took 8 min of wall time on 60 CPU cores. The perfect supercell's energy is −3439.2492 eV, or −35.8255 eV per atom, against −859.8408/24 = −35.8267 from the small cell on that mesh. On the denser mesh the supercell's is −3439.4165 eV, which is the one that the defects are compared with. The runs have no spin.

A defect's formation energy is

E_f = E_defect − E_perfect − Σ n_i μ_i,

where n_i atoms of element i are added from a reservoir at the chemical potential μ_i. With no gap to speak of in these runs, the electrons screen any charge, so only neutral cells are needed.

## The chemical potentials

The potentials must add up to the crystal's energy, and mustn't be so high that another phase would grow instead. From the competing phases that the structure search had relaxed in its learned potential, those that bound this region were picked, with the pure elements, and calculated with the supercells' settings. Each takes the form that that potential puts lowest at 0 K, or a nearly equal one, so molecular elements are solids or lone molecules with no thermal energy. A phase whose cell had already been relaxed in DFT, for the crystal's stability, keeps that cell, and only its atoms move.

VASP's last line for each phase is this, with the cell that it's for.

```
Lu2Ga2          1 F= -.99495117E+02 E0= -.99487688E+02  d E =-.148591E-01
Ga10Lu6         1 F= -.34507501E+03 E0= -.34506204E+03  d E =-.259390E-01
Ga4Lu2          1 F= -.12271187E+03 E0= -.12270649E+03  d E =-.107409E-01
Ga3Lu1          1 F= -.72550555E+02 E0= -.72547978E+02  d E =-.515390E-02
Ga4             1 F= -.44131000E+02 E0= -.44128874E+02  d E =-.425191E-02
W1              1 F= -.51380535E+02 E0= -.51380155E+02  d E =-.760320E-03
Lu2             1 F= -.74594403E+02 E0= -.74586961E+02  d E =-.148844E-01
```

A phase's energy is its E0 over its atoms, and its formation energy is that less the pure elements' in the same proportions. For the crystal that is −35.8267 − (0.3333 × (−11.0322) + 0.1667 × (−37.2935) + 0.5000 × (−51.3802)) = −0.244 eV per atom.

| Phase | Space group | Energy (eV/atom) | Formation energy (eV/atom) | In the learned potential | Source | Wall time |
|---|---|---|---|---|---|---|
| LuGa | Cmcm | −24.8719 | −0.709 | −0.657 | DFT | 14 min on 16 CPU cores, with the cell's relaxation |
| Lu₃Ga₅ | Pnma | −21.5664 | −0.686 | −0.650 | DFT | 6 min on 60 CPU cores, with the cell held |
| LuGa₂ | Imma | −20.4511 | −0.665 | −0.623 | DFT | 3 min on 16 CPU cores, with the cell held |
| LuGa₃ | Pm-3m | −18.1370 | −0.539 | −0.534 | DFT | 58 s on 16 CPU cores, with the cell held |
| Ga | Cmce | −11.0322 | 0.000 | 0.000 | DFT | 4 min on 16 CPU cores, with the cell's relaxation |
| W | Im-3m | −51.3802 | 0.000 | 0.000 | DFT | 22 s on 16 CPU cores, with the cell held |
| Lu | P6_3/mmc | −37.2935 | 0.000 | 0.000 | DFT | 4 min on 16 CPU cores, with the cell's relaxation |
| LuGa₂W₃ | P2_1/m | −35.8267 | −0.244 |  | DFT |  |

With these settings the crystal lies 89 meV per atom above a mixture of LuGa₂ and W, so no chemical potentials make it stable. A choice has to be made, and the one made here is to raise every other phase by those 89 meV per atom. The crystal then just touches that mixture, and the potentials can move only as far as the mixture's own can. This describes a metastable crystal that is kept from splitting, and a potential can exceed its pure element's by that much.

Writing Δμ for a potential less the pure element's, the crystal requires 0.3333 Δμ(Ga) + 0.1667 Δμ(Lu) + 0.5000 Δμ(W) = −0.244 eV. The region's corners are these, in eV.

| Δμ(Ga) | Δμ(Lu) | Δμ(W) | Phases that it touches |
|---|---|---|---|
| −0.41 | −0.91 | 0.09 | Lu₃Ga₅, LuGa₂, W |
| −0.07 | −1.58 | 0.09 | LuGa₂, LuGa₃, W |

Two conditions are followed in full, each the mean of the corners at one extreme. Lu-rich, where the crystal touches Lu₃Ga₅, LuGa₂ and W, has Δμ = −0.41 eV for Ga, −0.91 eV for Lu and 0.09 eV for W. Lu-poor, where the crystal touches LuGa₂, LuGa₃ and W, has Δμ = −0.07 eV for Ga, −1.58 eV for Lu and 0.09 eV for W.

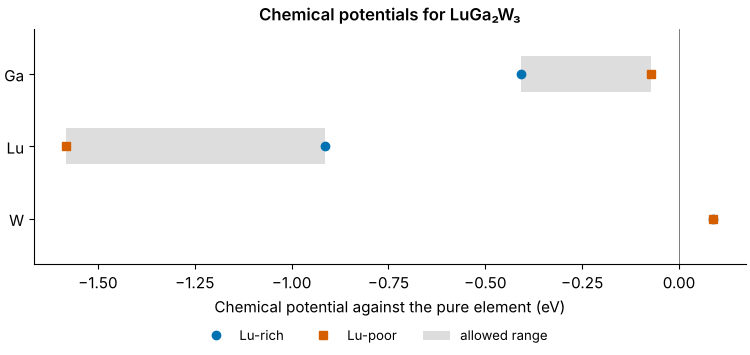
The range over which each element's chemical potential can vary, and its values under the two conditions that are used. The ranges aren't independent, since the potentials must add up to the crystal's own energy.

## Choosing each defect's site

The small cell has 12 distinct sites. Its vectors are (0.000, −4.408, 0.000), (−6.568, 0.000, 0.002) and (1.644, 0.000, −14.169) Å.

| Site | Fractional coordinates | In the small cell | Nearest atom (Å) |
|---|---|---|---|
| Ga1 | 0.250 0.556 0.212 | 2 |  |
| Ga2 | 0.750 0.535 0.962 | 2 |  |
| Ga3 | 0.250 0.050 0.212 | 2 |  |
| Ga4 | 0.750 0.946 0.962 | 2 |  |
| Lu1 | 0.750 0.787 0.149 | 2 |  |
| Lu2 | 0.250 0.713 0.851 | 2 |  |
| W1 | 0.250 0.625 0.501 | 2 |  |
| W2 | 0.250 0.338 0.350 | 2 |  |
| W3 | 0.750 0.585 0.339 | 2 |  |
| W4 | 0.250 0.126 0.502 | 2 |  |
| W5 | 0.250 0.838 0.351 | 2 |  |
| W6 | 0.750 0.085 0.339 | 2 |  |

No interstitial was tried. Every vacancy and antisite was first relaxed, shaken and neutral, in the potential PET-OMat, with the far atoms held, and the lowest site of each kind went on to DFT. The table gives the energy that it returned for each, in eV, with a star where the relaxation hadn't ended. The perfect supercell's was −802.751.

| Defect | Sites | Chosen |
|---|---|---|
| Ga vacancy | Ga1 −798.182; Ga2 −798.682; Ga3 −798.179; Ga4 −798.690 | Ga4 |
| Ga-on-Lu antisite | Lu1 −799.581; Lu2 −799.623 | Lu2 |
| Ga-on-W antisite | W1 −792.014; W2 −792.316; W3 −792.210; W4 −792.026; W5 −792.323; W6 −792.210 | W5 |
| Lu vacancy | Lu1 −796.106; Lu2 −796.070 | Lu1 |
| Lu-on-Ga antisite | Ga1 −800.873; Ga2 −802.073; Ga3 −800.868; Ga4 −802.090 | Ga4 |
| Lu-on-W antisite | W1 −792.636; W2 −792.786; W3 −793.288; W4 −792.630; W5 −792.715; W6 −793.284 | W3 |
| W vacancy | W1 −786.451; W2 −787.985; W3 −786.931; W4 −786.447; W5 −788.058; W6 −786.931 | W5 |
| W-on-Ga antisite | Ga1 −810.249; Ga2 −809.994; Ga3 −810.248; Ga4 −810.007 | Ga1 |
| W-on-Lu antisite | Lu1 −808.739; Lu2 −808.860 | Lu2 |

Together these 36 relaxations took 37 s of wall time on 60 CPU cores.

## The defects, one by one

Each energy's error bar adds these in quadrature, in this order: its change with the second sampling of k, and the energy that the optimiser still expected to gain, or that of the last three steps where a large force was left. The sum goes up to the next 0.01 eV, unless it's within 0.003 eV of the one below, and is never under 0.01 eV. In VASP's lines F is the free energy and E0 the energy without smearing, which is the one used, and the count of steps starts again whenever the program did.

### The Ga vacancy, on site Ga4

#### Charge 0

VASP printed this energy after each step of the relaxation, in eV, and then these last iterations.

```
   1 F= -.34266318E+04 E0= -.34265792E+04  d E =-.105127E+00
   1 F= -.34266880E+04 E0= -.34266353E+04  d E =-.342669E+04
   2 F= -.34266965E+04 E0= -.34266439E+04  d E =-.342670E+04
   3 F= -.34266984E+04 E0= -.34266460E+04  d E =-.342670E+04
   4 F= -.34266987E+04 E0= -.34266463E+04  d E =-.342670E+04
   1 F= -.34266990E+04 E0= -.34266466E+04  d E =-.104876E+00

       N       E                     dE             d eps       ncg     rms          rms(c)
DAV:   1    -0.342671625665E+04   -0.34267E+04   -0.62912E-01 14624   0.255E+00    0.490E-01
DAV:   2    -0.342670589000E+04    0.10367E-01   -0.11657E-01 15568   0.352E+00    0.372E-01
DAV:   3    -0.342669831539E+04    0.75746E-02   -0.28537E-02 12528   0.188E+00    0.184E-01
DAV:   4    -0.342669888728E+04   -0.57189E-03   -0.27172E-02 13784   0.485E-01    0.980E-02
DAV:   5    -0.342669905742E+04   -0.17014E-03   -0.45487E-03 12584   0.326E-01    0.738E-02
DAV:   6    -0.342669903401E+04    0.23411E-04   -0.98466E-04  8864   0.110E-01
   1 F= -.34266990E+04 E0= -.34266466E+04  d E =-.104876E+00

  free  energy   TOTEN  =     -3426.69903401 eV
  energy  without entropy=    -3426.59415786  energy(sigma->0) =    -3426.64659593
```

It started from PET-OMat's structure, slightly shaken. In 6 steps F fell by 0.07 eV, E0 ended at −3426.6466 eV, and the largest force ended at 0.052 eV/Å. The relaxation and the second sampling of k took 143 min of wall time on 16 CPU cores.

Its atoms are Ga 1 to 31, Lu 32 to 47 and W 48 to 95. These are the relaxed atoms nearest to the defect, and any others that moved far.

| Atom | From the defect (Å) | Offset x, y, z (Å) | Moved (Å) |
|---|---|---|---|
| Ga16 | 2.25 | −0.46 1.98 −0.98 | 0.27 |
| Ga24 | 2.26 | −0.46 −1.98 −0.98 | 0.27 |
| Ga30 | 2.41 | −0.32 0.00 2.39 | 0.09 |
| Ga26 | 2.69 | 2.69 0.00 0.01 | 0.02 |
| Lu44 | 2.87 | 1.33 0.00 −2.54 | 0.12 |
| Lu45 | 2.96 | 1.33 2.16 1.52 | 0.08 |
| Lu33 | 2.96 | 1.33 −2.16 1.52 | 0.08 |
| Lu38 | 3.30 | −1.93 0.00 −2.68 | 0.02 |
| Lu43 | 3.34 | −1.93 −2.22 1.58 | 0.02 |
| Lu39 | 3.34 | −1.93 2.22 1.58 | 0.02 |
| Ga10 | 3.88 | −3.88 0.00 −0.01 | 0.01 |
| Ga27 | 3.89 | 3.01 0.00 2.47 | 0.01 |
| Ga12 | 4.02 | −3.19 2.19 −1.07 | 0.08 |
| Ga20 | 4.02 | −3.19 −2.19 −1.07 | 0.08 |

E_defect − E_perfect = −3426.6466 − (−3439.2492) = 12.603 eV.

With the second sampling of k the same atoms gave this.

```
   1 F= -.34268554E+04 E0= -.34267999E+04  d E =-.111077E+00
```

There the difference is −3426.7999 − (−3439.4165) = 12.617 eV, which is the one used, as that mesh is denser. The error bar is √(0.014² + 0.001²), which is rounded to 0.02 eV.

Against the pure elements, E_f = 12.617 + (−11.032) = 1.58 ± 0.02 eV. It becomes 1.58 + (−0.41) = 1.18 eV when Lu-rich and 1.58 + (−0.07) = 1.51 eV when Lu-poor.

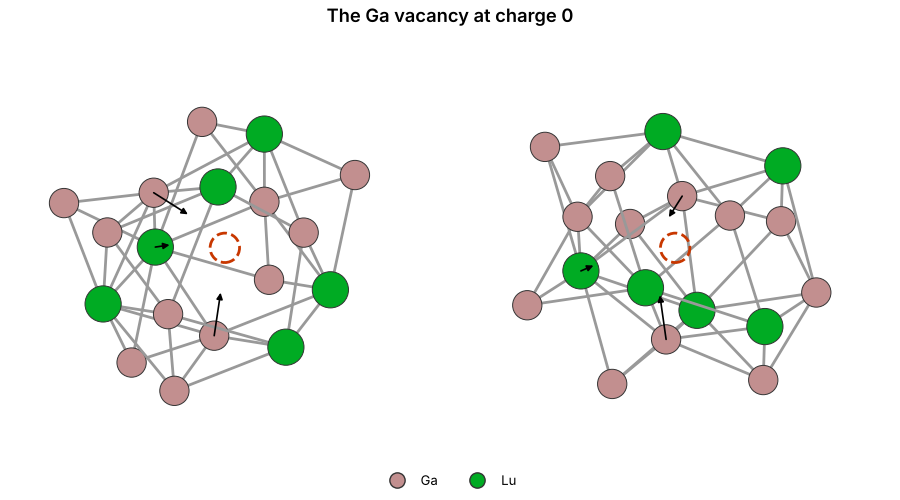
The relaxed atoms within 4.2 Å of the Ga vacancy at charge 0, in two views. The dashed ring is the site that was emptied. An arrow starts at an atom's new place and shows the move that brought it there, 4 times enlarged, where that is over 0.1 Å.

### The Ga-on-Lu antisite, on site Lu2

#### Charge 0

VASP printed this energy after each step of the relaxation, in eV, and then these last iterations.

```
   1 F= -.34111726E+04 E0= -.34111305E+04  d E =-.842081E-01
   1 F= -.34112357E+04 E0= -.34111943E+04  d E =-.341124E+04
   2 F= -.34112465E+04 E0= -.34112050E+04  d E =-.341125E+04
   3 F= -.34112499E+04 E0= -.34112083E+04  d E =-.341125E+04
   4 F= -.34112509E+04 E0= -.34112094E+04  d E =-.341125E+04
   5 F= -.34112511E+04 E0= -.34112096E+04  d E =-.341125E+04
   1 F= -.34112516E+04 E0= -.34112100E+04  d E =-.830886E-01

       N       E                     dE             d eps       ncg     rms          rms(c)
DAV:   1    -0.341126381204E+04   -0.34113E+04   -0.46192E-01 13712   0.234E+00    0.448E-01
DAV:   2    -0.341125425093E+04    0.95611E-02   -0.77613E-02 14760   0.258E+00    0.357E-01
DAV:   3    -0.341125102940E+04    0.32215E-02   -0.17907E-02 12232   0.124E+00    0.175E-01
DAV:   4    -0.341125134866E+04   -0.31926E-03   -0.13492E-02 13568   0.508E-01    0.101E-01
DAV:   5    -0.341125155304E+04   -0.20438E-03   -0.31325E-03 11920   0.282E-01    0.631E-02
DAV:   6    -0.341125156547E+04   -0.12427E-04   -0.74443E-04  8184   0.110E-01
   1 F= -.34112516E+04 E0= -.34112100E+04  d E =-.830886E-01

  free  energy   TOTEN  =     -3411.25156547 eV
  energy  without entropy=    -3411.16847691  energy(sigma->0) =    -3411.21002119
```

It started from PET-OMat's structure, slightly shaken. In 7 steps F fell by 0.08 eV, E0 ended at −3411.2100 eV, and the largest force ended at 0.017 eV/Å. The relaxation and the second sampling of k took 162 min of wall time on 16 CPU cores.

Its atoms are Ga 1 to 33, Lu 34 to 48 and W 49 to 96. These are the relaxed atoms nearest to the defect, and any others that moved far.

| Atom | From the defect (Å) | Offset x, y, z (Å) | Moved (Å) |
|---|---|---|---|
| Ga33 (the defect's) | 0.00 | 0.00 0.00 0.00 | 0.65 |
| W96 | 2.66 | −1.64 0.00 2.10 | 0.05 |
| W90 | 2.67 | 1.64 0.00 2.10 | 0.06 |
| Ga27 | 2.77 | 1.60 −2.24 0.24 | 0.07 |
| Ga19 | 2.77 | 1.61 2.25 0.24 | 0.07 |
| Ga31 | 2.77 | −1.61 −2.24 0.24 | 0.07 |
| Ga23 | 2.78 | −1.61 2.25 0.24 | 0.07 |
| W87 | 3.16 | 0.00 −2.23 2.24 | 0.05 |
| W75 | 3.16 | 0.00 2.23 2.24 | 0.05 |
| Lu41 | 3.20 | −3.13 0.00 −0.68 | 0.16 |
| Lu48 | 3.20 | 3.13 0.00 −0.68 | 0.15 |
| Ga18 | 3.36 | 1.29 2.16 −2.22 | 0.07 |
| Ga26 | 3.36 | 1.30 −2.16 −2.22 | 0.07 |
| Ga30 | 3.36 | −1.30 −2.16 −2.22 | 0.07 |

E_defect − E_perfect = −3411.2100 − (−3439.2492) = 28.039 eV.

With the second sampling of k the same atoms gave this.

```
   1 F= -.34114256E+04 E0= -.34113685E+04  d E =-.114312E+00
```

There the difference is −3411.3685 − (−3439.4165) = 28.048 eV, which is the one used, as that mesh is denser. The error bar is √(0.009² + 0.000²), which is rounded to 0.01 eV.

Against the pure elements, E_f = 28.048 − (−11.032) + (−37.293) = 1.79 ± 0.01 eV. It becomes 1.79 − (−0.41) + (−0.91) = 1.28 eV when Lu-rich and 1.79 − (−0.07) + (−1.58) = 0.28 eV when Lu-poor.

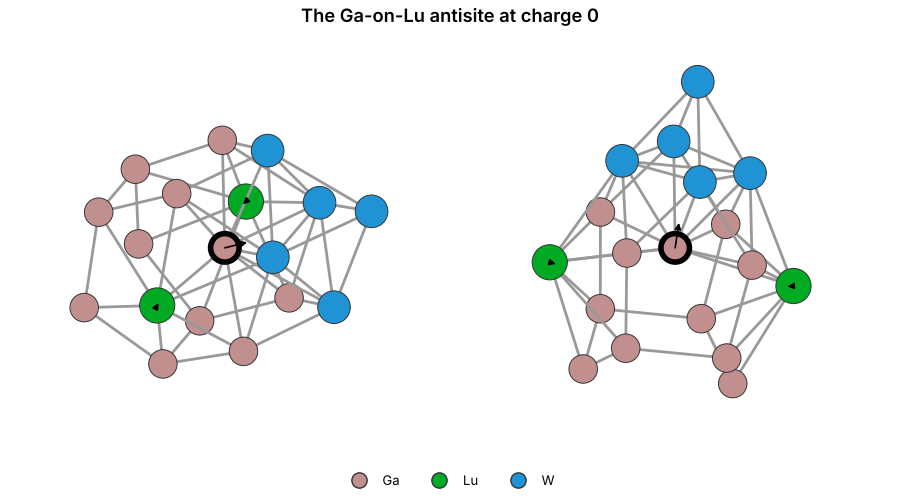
The relaxed atoms within 4.4 Å of the Ga-on-Lu antisite at charge 0, in two views. The defect's own atom has a thick black ring. An arrow starts at an atom's new place and shows the move that brought it there, at true scale, where that is over 0.1 Å.

### The Ga-on-W antisite, on site W5

#### Charge 0

VASP printed this energy after each step of the relaxation, in eV, and then these last iterations.

```
   1 F= -.33980644E+04 E0= -.33980037E+04  d E =-.121460E+00
   1 F= -.33981786E+04 E0= -.33981217E+04  d E =-.339818E+04
   2 F= -.33982225E+04 E0= -.33981648E+04  d E =-.339822E+04
   3 F= -.33982302E+04 E0= -.33981720E+04  d E =-.339823E+04
   4 F= -.33982337E+04 E0= -.33981754E+04  d E =-.339823E+04
   5 F= -.33982333E+04 E0= -.33981749E+04  d E =-.339823E+04
   6 F= -.33982346E+04 E0= -.33981761E+04  d E =-.339823E+04
   7 F= -.33982351E+04 E0= -.33981767E+04  d E =-.339824E+04
   8 F= -.33982352E+04 E0= -.33981767E+04  d E =-.339824E+04
   9 F= -.33982354E+04 E0= -.33981770E+04  d E =-.339824E+04
   1 F= -.33982355E+04 E0= -.33981771E+04  d E =-.116831E+00

       N       E                     dE             d eps       ncg     rms          rms(c)
DAV:   1    -0.339824398978E+04   -0.33982E+04   -0.23339E-01 14792   0.129E+00    0.342E-01
DAV:   2    -0.339823693436E+04    0.70554E-02   -0.43093E-02 14768   0.157E+00    0.239E-01
DAV:   3    -0.339823526587E+04    0.16685E-02   -0.11809E-02 12056   0.834E-01    0.119E-01
DAV:   4    -0.339823534351E+04   -0.77642E-04   -0.68493E-03 11800   0.480E-01    0.714E-02
DAV:   5    -0.339823548365E+04   -0.14013E-03   -0.23167E-03 10976   0.256E-01    0.427E-02
DAV:   6    -0.339823549798E+04   -0.14331E-04   -0.46658E-04  6168   0.789E-02
   1 F= -.33982355E+04 E0= -.33981771E+04  d E =-.116831E+00

  free  energy   TOTEN  =     -3398.23549798 eV
  energy  without entropy=    -3398.11866658  energy(sigma->0) =    -3398.17708228
```

It started from PET-OMat's structure, slightly shaken. In 11 steps F fell by 0.17 eV, E0 ended at −3398.1771 eV, and the largest force ended at 0.020 eV/Å. The relaxation and the second sampling of k took 206 min of wall time on 16 CPU cores.

Its atoms are Ga 1 to 33, Lu 34 to 49 and W 50 to 96. These are the relaxed atoms nearest to the defect, and any others that moved far.

| Atom | From the defect (Å) | Offset x, y, z (Å) | Moved (Å) |
|---|---|---|---|
| Ga33 (the defect's) | 0.00 | 0.00 0.00 0.00 | 0.10 |
| Ga13 | 2.56 | −1.59 0.00 2.00 | 0.06 |
| Ga25 | 2.56 | 1.59 0.00 2.00 | 0.06 |
| W68 | 2.65 | −1.68 0.00 −2.06 | 0.04 |
| W86 | 2.66 | 1.68 0.00 −2.06 | 0.05 |
| W60 | 2.79 | −1.68 2.21 0.25 | 0.04 |
| W72 | 2.79 | −1.68 −2.21 0.25 | 0.04 |
| W78 | 2.79 | 1.68 2.21 0.24 | 0.04 |
| W90 | 2.79 | 1.68 −2.21 0.24 | 0.04 |
| W83 | 2.90 | 0.00 2.16 −1.94 | 0.07 |
| W94 | 2.90 | 0.00 −2.16 −1.94 | 0.07 |
| W63 | 3.31 | −3.30 0.00 0.08 | 0.03 |
| W87 | 3.31 | 3.31 0.00 0.08 | 0.03 |
| Lu46 | 3.71 | 0.00 −2.22 2.97 | 0.02 |

E_defect − E_perfect = −3398.1771 − (−3439.2492) = 41.072 eV.

With the second sampling of k the same atoms gave this.

```
   1 F= -.33983765E+04 E0= -.33983044E+04  d E =-.144110E+00
```

There the difference is −3398.3044 − (−3439.4165) = 41.112 eV, which is the one used, as that mesh is denser. The error bar is √(0.040² + 0.000²), which is rounded to 0.04 eV.

Against the pure elements, E_f = 41.112 − (−11.032) + (−51.380) = 0.76 ± 0.04 eV. It becomes 0.76 − (−0.41) + (0.09) = 1.26 eV when Lu-rich and 0.76 − (−0.07) + (0.09) = 0.93 eV when Lu-poor.

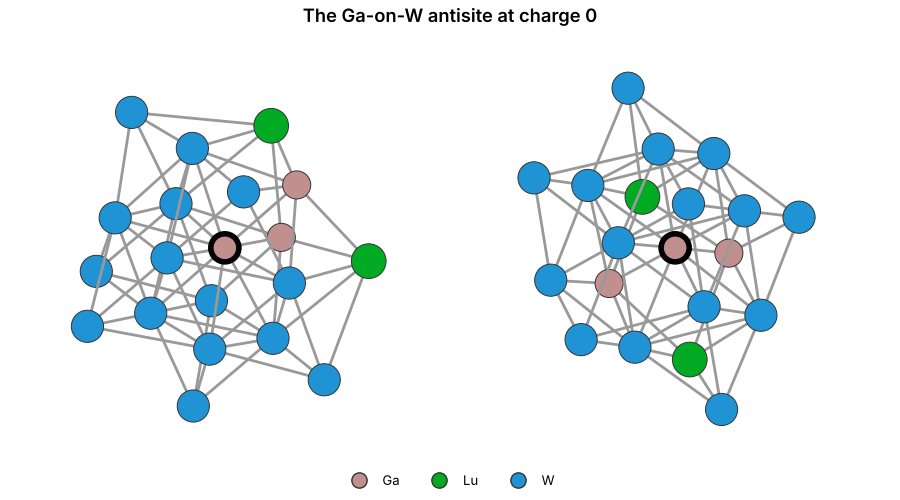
The relaxed atoms within 4.4 Å of the Ga-on-W antisite at charge 0, in two views. The defect's own atom has a thick black ring. No atom here has moved over 0.1 Å.

### The Lu vacancy, on site Lu1

#### Charge 0

VASP printed this energy after each step of the relaxation, in eV, and then these last iterations.

```
   1 F= -.33991354E+04 E0= -.33990806E+04  d E =-.109575E+00
   1 F= -.33991990E+04 E0= -.33991465E+04  d E =-.339920E+04
   2 F= -.33992139E+04 E0= -.33991613E+04  d E =-.339921E+04
   3 F= -.33992159E+04 E0= -.33991630E+04  d E =-.339922E+04
   4 F= -.33992166E+04 E0= -.33991639E+04  d E =-.339922E+04
   1 F= -.33992167E+04 E0= -.33991641E+04  d E =-.105375E+00

       N       E                     dE             d eps       ncg     rms          rms(c)
DAV:   1    -0.339922952985E+04   -0.33992E+04   -0.64089E-01 13536   0.213E+00    0.475E-01
DAV:   2    -0.339921836408E+04    0.11166E-01   -0.69293E-02 13704   0.218E+00    0.310E-01
DAV:   3    -0.339921669151E+04    0.16726E-02   -0.22117E-02 13176   0.101E+00    0.157E-01
DAV:   4    -0.339921645969E+04    0.23182E-03   -0.11735E-02 11672   0.664E-01    0.783E-02
DAV:   5    -0.339921672234E+04   -0.26265E-03   -0.37595E-03 11784   0.284E-01    0.570E-02
DAV:   6    -0.339921673793E+04   -0.15596E-04   -0.84092E-04  8096   0.895E-02
   1 F= -.33992167E+04 E0= -.33991641E+04  d E =-.105375E+00

  free  energy   TOTEN  =     -3399.21673793 eV
  energy  without entropy=    -3399.11136339  energy(sigma->0) =    -3399.16405066
```

It started from PET-OMat's structure, slightly shaken. In 6 steps F fell by 0.08 eV, E0 ended at −3399.1640 eV, and the largest force ended at 0.031 eV/Å. The relaxation and the second sampling of k took 175 min of wall time on 16 CPU cores.

Its atoms are Ga 1 to 32, Lu 33 to 47 and W 48 to 95. These are the relaxed atoms nearest to the defect, and any others that moved far.

| Atom | From the defect (Å) | Offset x, y, z (Å) | Moved (Å) |
|---|---|---|---|
| Ga13 | 2.71 | −1.46 2.10 −0.86 | 0.19 |
| Ga21 | 2.71 | −1.47 −2.10 −0.87 | 0.19 |
| Ga1 | 2.71 | 1.47 −2.11 −0.87 | 0.18 |
| Ga25 | 2.72 | 1.47 2.11 −0.87 | 0.18 |
| Ga26 | 2.89 | 1.29 0.00 2.59 | 0.08 |
| Ga30 | 2.90 | −1.29 0.00 2.59 | 0.09 |
| W70 | 3.18 | −1.62 0.00 −2.74 | 0.04 |
| W88 | 3.19 | 1.62 0.00 −2.74 | 0.04 |
| Lu46 | 3.19 | 3.19 0.00 0.01 | 0.10 |
| Lu39 | 3.19 | −3.19 0.00 0.01 | 0.09 |
| Ga16 | 3.34 | −1.95 2.20 1.58 | 0.02 |
| Ga28 | 3.34 | 1.95 2.21 1.58 | 0.01 |
| Ga24 | 3.34 | −1.95 −2.20 1.58 | 0.02 |
| Ga4 | 3.34 | 1.95 −2.21 1.58 | 0.01 |

E_defect − E_perfect = −3399.1640 − (−3439.2492) = 40.085 eV.

With the second sampling of k the same atoms gave this.

```
   1 F= -.33993938E+04 E0= -.33993410E+04  d E =-.105536E+00
```

There the difference is −3399.3410 − (−3439.4165) = 40.076 eV, which is the one used, as that mesh is denser. The error bar is √(0.010² + 0.001²), which is rounded to 0.01 eV.

Against the pure elements, E_f = 40.076 + (−37.293) = 2.78 ± 0.01 eV. It becomes 2.78 + (−0.91) = 1.87 eV when Lu-rich and 2.78 + (−1.58) = 1.20 eV when Lu-poor.

### The Lu-on-Ga antisite, on site Ga4

#### Charge 0

VASP printed this energy after each step of the relaxation, in eV, and then these last iterations.

```
   1 F= -.34633480E+04 E0= -.34632913E+04  d E =-.113283E+00
   1 F= -.34634811E+04 E0= -.34634260E+04  d E =-.346348E+04
   2 F= -.34634996E+04 E0= -.34634448E+04  d E =-.346350E+04
   3 F= -.34635026E+04 E0= -.34634479E+04  d E =-.346350E+04
   4 F= -.34635036E+04 E0= -.34634490E+04  d E =-.346350E+04
   5 F= -.34635048E+04 E0= -.34634503E+04  d E =-.346350E+04
   6 F= -.34635036E+04 E0= -.34634490E+04  d E =-.346350E+04
   7 F= -.34635051E+04 E0= -.34634505E+04  d E =-.346351E+04
   1 F= -.34635052E+04 E0= -.34634507E+04  d E =-.109170E+00

       N       E                     dE             d eps       ncg     rms          rms(c)
DAV:   1    -0.346352412208E+04   -0.34635E+04   -0.45793E-01 15504   0.257E+00    0.494E-01
DAV:   2    -0.346350679639E+04    0.17326E-01   -0.84128E-02 15696   0.274E+00    0.317E-01
DAV:   3    -0.346350479330E+04    0.20031E-02   -0.26430E-02 15312   0.122E+00    0.145E-01
DAV:   4    -0.346350500368E+04   -0.21038E-03   -0.11771E-02 12296   0.652E-01    0.936E-02
DAV:   5    -0.346350523063E+04   -0.22695E-03   -0.37704E-03 12608   0.338E-01    0.533E-02
DAV:   6    -0.346350524060E+04   -0.99757E-05   -0.75828E-04  7960   0.109E-01
   1 F= -.34635052E+04 E0= -.34634507E+04  d E =-.109170E+00

  free  energy   TOTEN  =     -3463.50524060 eV
  energy  without entropy=    -3463.39607068  energy(sigma->0) =    -3463.45065564
```

It started from PET-OMat's structure, slightly shaken. In 9 steps F fell by 0.16 eV, E0 ended at −3463.4507 eV, and the largest force ended at 0.027 eV/Å. The relaxation and the second sampling of k took 208 min of wall time on 16 CPU cores.

Its atoms are Ga 1 to 31, Lu 32 to 48 and W 49 to 96. These are the relaxed atoms nearest to the defect, and any others that moved far.

| Atom | From the defect (Å) | Offset x, y, z (Å) | Moved (Å) |
|---|---|---|---|
| Lu44 (the defect's) | 0.00 | 0.00 0.00 0.00 | 0.95 |
| Ga30 | 2.66 | 0.67 0.00 2.57 | 0.05 |
| Ga24 | 2.66 | 0.56 −2.37 −1.07 | 0.25 |
| Ga16 | 2.66 | 0.56 2.37 −1.07 | 0.25 |
| Ga10 | 2.97 | −2.97 0.00 0.03 | 0.06 |
| Lu38 | 3.03 | −0.98 0.00 −2.86 | 0.25 |
| Lu43 | 3.08 | −0.97 −2.36 1.73 | 0.19 |
| Lu39 | 3.09 | −0.97 2.37 1.73 | 0.19 |
| Ga20 | 3.23 | −2.16 −2.17 −1.02 | 0.16 |
| Ga12 | 3.23 | −2.16 2.17 −1.02 | 0.16 |
| Lu45 | 3.39 | 2.26 0.00 −2.54 | 0.09 |
| Lu33 | 3.50 | 2.26 −2.16 1.56 | 0.09 |
| Lu46 | 3.50 | 2.26 2.17 1.56 | 0.09 |
| Ga26 | 3.50 | 3.50 0.00 0.05 | 0.16 |

E_defect − E_perfect = −3463.4507 − (−3439.2492) = −24.201 eV.

With the second sampling of k the same atoms gave this.

```
   1 F= -.34637130E+04 E0= -.34636498E+04  d E =-.126570E+00
```

There the difference is −3463.6498 − (−3439.4165) = −24.233 eV, which is the one used, as that mesh is denser. The error bar is √(0.032² + 0.000²), which is rounded to 0.03 eV.

Against the pure elements, E_f = −24.233 + (−11.032) − (−37.293) = 2.03 ± 0.03 eV. It becomes 2.03 + (−0.41) − (−0.91) = 2.53 eV when Lu-rich and 2.03 + (−0.07) − (−1.58) = 3.54 eV when Lu-poor.

### The Lu-on-W antisite, on site W3

#### Charge 0

VASP printed this energy after each step of the relaxation, in eV, and then these last iterations.

```
   1 F= -.34241086E+04 E0= -.34240427E+04  d E =-.131708E+00
   1 F= -.34241926E+04 E0= -.34241272E+04  d E =-.342419E+04
   2 F= -.34242111E+04 E0= -.34241455E+04  d E =-.342421E+04
   3 F= -.34242121E+04 E0= -.34241464E+04  d E =-.342421E+04
   4 F= -.34242122E+04 E0= -.34241465E+04  d E =-.342421E+04
   5 F= -.34242126E+04 E0= -.34241470E+04  d E =-.342421E+04
   1 F= -.34242127E+04 E0= -.34241471E+04  d E =-.131326E+00

       N       E                     dE             d eps       ncg     rms          rms(c)
DAV:   1    -0.342422083572E+04   -0.34242E+04   -0.22252E-01 13680   0.114E+00    0.351E-01
DAV:   2    -0.342421449449E+04    0.63412E-02   -0.45497E-02 15584   0.129E+00    0.234E-01
DAV:   3    -0.342421262915E+04    0.18653E-02   -0.10429E-02 14080   0.474E-01    0.108E-01
DAV:   4    -0.342421265258E+04   -0.23432E-04   -0.53820E-03 11712   0.271E-01    0.578E-02
DAV:   5    -0.342421274907E+04   -0.96496E-04   -0.14119E-03  8976   0.230E-01
   1 F= -.34242127E+04 E0= -.34241471E+04  d E =-.131326E+00

  free  energy   TOTEN  =     -3424.21274907 eV
  energy  without entropy=    -3424.08142279  energy(sigma->0) =    -3424.14708593
```

It started from PET-OMat's structure, slightly shaken. In 7 steps F fell by 0.10 eV, E0 ended at −3424.1471 eV, and the largest force ended at 0.035 eV/Å. The relaxation and the second sampling of k took 154 min of wall time on 16 CPU cores.

Its atoms are Ga 1 to 32, Lu 33 to 49 and W 50 to 96. These are the relaxed atoms nearest to the defect, and any others that moved far.

| Atom | From the defect (Å) | Offset x, y, z (Å) | Moved (Å) |
|---|---|---|---|
| Lu49 (the defect's) | 0.00 | 0.00 0.00 0.00 | 0.07 |
| W87 | 2.83 | 1.68 2.27 −0.22 | 0.08 |
| W51 | 2.83 | 1.68 −2.27 −0.22 | 0.08 |
| W57 | 2.84 | −1.69 −2.27 −0.23 | 0.08 |
| W92 | 2.84 | −1.69 2.27 −0.23 | 0.08 |
| Ga1 | 2.86 | −0.03 −2.25 1.75 | 0.05 |
| Ga25 | 2.86 | −0.03 2.26 1.75 | 0.05 |
| W89 | 2.89 | 1.68 0.00 −2.35 | 0.06 |
| W94 | 2.89 | −1.69 0.00 −2.35 | 0.06 |
| Lu47 | 3.19 | 1.65 0.00 2.73 | 0.10 |
| Lu45 | 3.19 | −1.66 0.00 2.73 | 0.09 |
| W50 | 3.22 | 0.00 −2.20 −2.35 | 0.01 |
| W86 | 3.22 | 0.00 2.20 −2.35 | 0.01 |
| W95 | 3.28 | 3.28 0.00 −0.07 | 0.01 |

E_defect − E_perfect = −3424.1471 − (−3439.2492) = 15.102 eV.

With the second sampling of k the same atoms gave this.

```
   1 F= -.34243628E+04 E0= -.34242916E+04  d E =-.142386E+00
```

There the difference is −3424.2916 − (−3439.4165) = 15.125 eV, which is the one used, as that mesh is denser. The error bar is √(0.023² + 0.001²), which is rounded to 0.02 eV.

Against the pure elements, E_f = 15.125 − (−37.293) + (−51.380) = 1.04 ± 0.02 eV. It becomes 1.04 − (−0.91) + (0.09) = 2.04 eV when Lu-rich and 1.04 − (−1.58) + (0.09) = 2.71 eV when Lu-poor.

### The W vacancy, on site W5

#### Charge 0

VASP printed this energy after each step of the relaxation, in eV, and then these last iterations.

```
   1 F= -.33851698E+04 E0= -.33851103E+04  d E =-.118929E+00
   1 F= -.33852858E+04 E0= -.33852265E+04  d E =-.338529E+04
   2 F= -.33853085E+04 E0= -.33852495E+04  d E =-.338531E+04
   3 F= -.33853109E+04 E0= -.33852519E+04  d E =-.338531E+04
   4 F= -.33853115E+04 E0= -.33852525E+04  d E =-.338531E+04
   5 F= -.33853122E+04 E0= -.33852531E+04  d E =-.338531E+04
   1 F= -.33853124E+04 E0= -.33852534E+04  d E =-.118022E+00
   1 F= -.33850658E+04 E0= -.33850057E+04  d E =-.120101E+00
   1 F= -.33853123E+04 E0= -.33852533E+04  d E =-.118046E+00

       N       E                     dE             d eps       ncg     rms          rms(c)
...
DAV:  12    -0.338531120346E+04   -0.21921E-02   -0.26517E-02 10984   0.454E-01    0.112E-01
DAV:  13    -0.338531144691E+04   -0.24344E-03   -0.51845E-03  7112   0.418E-01    0.829E-02
DAV:  14    -0.338531180329E+04   -0.35638E-03   -0.53336E-03  7272   0.283E-01    0.386E-02
DAV:  15    -0.338531203415E+04   -0.23086E-03   -0.31698E-03  6768   0.200E-01    0.489E-02
DAV:  16    -0.338531220581E+04   -0.17166E-03   -0.22804E-03  6920   0.136E-01    0.165E-02
DAV:  17    -0.338531227433E+04   -0.68523E-04   -0.78443E-04  6544   0.622E-02
   1 F= -.33853123E+04 E0= -.33852533E+04  d E =-.118046E+00

  free  energy   TOTEN  =     -3385.31227433 eV
  energy  without entropy=    -3385.19422820  energy(sigma->0) =    -3385.25325127
```

It started from PET-OMat's structure, slightly shaken. In 9 steps F fell by 0.14 eV, E0 ended at −3385.2533 eV, and the largest force ended at 0.022 eV/Å. The relaxation and the second sampling of k took 208 min of wall time on 16 CPU cores.

Its atoms are Ga 1 to 32, Lu 33 to 48 and W 49 to 95. These are the relaxed atoms nearest to the defect, and any others that moved far.

| Atom | From the defect (Å) | Offset x, y, z (Å) | Moved (Å) |
|---|---|---|---|
| Ga13 | 2.10 | −1.29 0.00 1.66 | 0.45 |
| Ga25 | 2.11 | 1.30 0.00 1.67 | 0.43 |
| W67 | 2.61 | −1.61 0.00 −2.05 | 0.08 |
| W85 | 2.61 | 1.61 0.00 −2.06 | 0.08 |
| W77 | 2.78 | 1.66 2.22 0.13 | 0.04 |
| W89 | 2.78 | 1.66 −2.23 0.13 | 0.04 |
| W59 | 2.78 | −1.66 2.23 0.13 | 0.04 |
| W71 | 2.79 | −1.66 −2.23 0.13 | 0.04 |
| W82 | 2.97 | 0.00 2.16 −2.03 | 0.07 |
| W93 | 2.97 | 0.00 −2.17 −2.03 | 0.07 |
| W62 | 3.27 | −3.27 0.00 0.01 | 0.01 |
| W86 | 3.27 | 3.27 0.00 0.01 | 0.01 |
| Lu41 | 3.68 | 0.00 2.26 2.90 | 0.07 |
| Lu45 | 3.68 | 0.00 −2.27 2.90 | 0.08 |

E_defect − E_perfect = −3385.2533 − (−3439.2492) = 53.996 eV.

With the second sampling of k the same atoms gave this.

```
   1 F= -.33854526E+04 E0= -.33853837E+04  d E =-.137803E+00
```

There the difference is −3385.3837 − (−3439.4165) = 54.033 eV, which is the one used, as that mesh is denser. The error bar is √(0.037² + 0.000²), which is rounded to 0.04 eV.

Against the pure elements, E_f = 54.033 + (−51.380) = 2.65 ± 0.04 eV. It becomes 2.65 + (0.09) = 2.74 eV when Lu-rich and 2.65 + (0.09) = 2.74 eV when Lu-poor.

### The W-on-Ga antisite, on site Ga1

#### Charge 0

VASP printed this energy after each step of the relaxation, in eV, and then these last iterations.

```
   1 F= -.34764992E+04 E0= -.34764242E+04  d E =-.149947E+00
   1 F= -.34765919E+04 E0= -.34765201E+04  d E =-.347659E+04
   2 F= -.34766097E+04 E0= -.34765396E+04  d E =-.347661E+04
   3 F= -.34766128E+04 E0= -.34765434E+04  d E =-.347661E+04
   4 F= -.34766135E+04 E0= -.34765445E+04  d E =-.347661E+04
   1 F= -.34766137E+04 E0= -.34765449E+04  d E =-.137685E+00

       N       E                     dE             d eps       ncg     rms          rms(c)
DAV:   1    -0.347662416237E+04   -0.34766E+04   -0.40975E-01 13144   0.177E+00    0.436E-01
DAV:   2    -0.347661416470E+04    0.99977E-02   -0.53059E-02 13192   0.168E+00    0.284E-01
DAV:   3    -0.347661357614E+04    0.58855E-03   -0.18568E-02 13688   0.412E-01    0.135E-01
DAV:   4    -0.347661373877E+04   -0.16263E-03   -0.51026E-03 12960   0.238E-01    0.762E-02
DAV:   5    -0.347661373739E+04    0.13872E-05   -0.79141E-04  7576   0.179E-01
   1 F= -.34766137E+04 E0= -.34765449E+04  d E =-.137685E+00

  free  energy   TOTEN  =     -3476.61373739 eV
  energy  without entropy=    -3476.47605232  energy(sigma->0) =    -3476.54489485
```

It started from PET-OMat's structure, slightly shaken. In 6 steps F fell by 0.11 eV, E0 ended at −3476.5449 eV, and the largest force ended at 0.016 eV/Å. The relaxation and the second sampling of k took 178 min of wall time on 16 CPU cores.

Its atoms are Ga 1 to 31, Lu 32 to 47 and W 48 to 96. These are the relaxed atoms nearest to the defect, and any others that moved far.

| Atom | From the defect (Å) | Offset x, y, z (Å) | Moved (Å) |
|---|---|---|---|
| W84 (the defect's) | 0.00 | 0.00 0.00 0.00 | 0.14 |
| W92 | 2.48 | −1.60 0.00 −1.90 | 0.07 |
| W86 | 2.53 | 1.72 0.00 −1.85 | 0.03 |
| Ga27 | 2.61 | 0.31 0.00 2.59 | 0.06 |
| W76 | 2.80 | 0.07 2.22 −1.71 | 0.04 |
| W89 | 2.81 | 0.07 −2.22 −1.71 | 0.04 |
| Lu40 | 2.93 | −1.55 2.23 1.09 | 0.07 |
| Lu44 | 2.93 | −1.55 −2.23 1.09 | 0.07 |
| Lu42 | 2.98 | 1.70 2.21 1.08 | 0.06 |
| Lu46 | 2.99 | 1.69 −2.21 1.08 | 0.06 |
| Ga13 | 3.11 | −3.10 0.00 0.16 | 0.10 |
| Ga28 | 3.31 | 3.31 0.00 0.14 | 0.07 |
| W85 | 3.99 | 0.07 0.00 −3.99 | 0.03 |
| Ga31 | 4.04 | 3.07 0.00 2.63 | 0.03 |

E_defect − E_perfect = −3476.5449 − (−3439.2492) = −37.296 eV.

With the second sampling of k the same atoms gave this.

```
   1 F= -.34769274E+04 E0= -.34768659E+04  d E =-.123056E+00
```

There the difference is −3476.8659 − (−3439.4165) = −37.449 eV, which is the one used, as that mesh is denser. The error bar is √(0.154² + 0.000²), which is rounded to 0.16 eV.

Against the pure elements, E_f = −37.449 + (−11.032) − (−51.380) = 2.90 ± 0.16 eV. It becomes 2.90 + (−0.41) − (0.09) = 2.40 eV when Lu-rich and 2.90 + (−0.07) − (0.09) = 2.74 eV when Lu-poor.

### The W-on-Lu antisite, on site Lu2

#### Charge 0

VASP printed this energy after each step of the relaxation, in eV, and then these last iterations.

```
   1 F= -.34501605E+04 E0= -.34500951E+04  d E =-.130857E+00
   1 F= -.34502852E+04 E0= -.34502224E+04  d E =-.345029E+04
   2 F= -.34502967E+04 E0= -.34502333E+04  d E =-.345030E+04
   3 F= -.34502986E+04 E0= -.34502349E+04  d E =-.345030E+04
   4 F= -.34502995E+04 E0= -.34502359E+04  d E =-.345030E+04
   5 F= -.34503003E+04 E0= -.34502366E+04  d E =-.345030E+04
   6 F= -.34502997E+04 E0= -.34502361E+04  d E =-.345030E+04
   7 F= -.34503006E+04 E0= -.34502371E+04  d E =-.345030E+04
   1 F= -.34503008E+04 E0= -.34502372E+04  d E =-.127160E+00

       N       E                     dE             d eps       ncg     rms          rms(c)
DAV:   1    -0.345030970588E+04   -0.34503E+04   -0.38777E-01 12616   0.134E+00    0.395E-01
DAV:   2    -0.345030155906E+04    0.81468E-02   -0.43397E-02 13632   0.118E+00    0.251E-01
DAV:   3    -0.345030061633E+04    0.94273E-03   -0.15547E-02 12952   0.464E-01    0.106E-01
DAV:   4    -0.345030064947E+04   -0.33142E-04   -0.48121E-03 10712   0.351E-01    0.651E-02
DAV:   5    -0.345030075725E+04   -0.10778E-03   -0.15507E-03 10312   0.165E-01
   1 F= -.34503008E+04 E0= -.34502372E+04  d E =-.127160E+00

  free  energy   TOTEN  =     -3450.30075725 eV
  energy  without entropy=    -3450.17359754  energy(sigma->0) =    -3450.23717739
```

It started from PET-OMat's structure, slightly shaken. In 9 steps F fell by 0.14 eV, E0 ended at −3450.2372 eV, and the largest force ended at 0.031 eV/Å. The relaxation and the second sampling of k took 167 min of wall time on 16 CPU cores.

Its atoms are Ga 1 to 32, Lu 33 to 47 and W 48 to 96. These are the relaxed atoms nearest to the defect, and any others that moved far.

| Atom | From the defect (Å) | Offset x, y, z (Å) | Moved (Å) |
|---|---|---|---|
| W84 (the defect's) | 0.00 | 0.00 0.00 0.00 | 0.72 |
| W96 | 2.57 | −1.64 0.00 1.98 | 0.01 |
| W90 | 2.57 | 1.65 0.00 1.97 | 0.00 |
| Ga23 | 2.75 | −1.64 2.20 0.16 | 0.02 |
| Ga31 | 2.75 | −1.64 −2.20 0.16 | 0.02 |
| Ga19 | 2.75 | 1.65 2.20 0.16 | 0.02 |
| Ga27 | 2.76 | 1.64 −2.21 0.16 | 0.02 |
| W74 | 3.09 | 0.00 2.23 2.14 | 0.04 |
| W87 | 3.10 | 0.00 −2.24 2.14 | 0.04 |
| Lu40 | 3.29 | −3.19 0.00 −0.79 | 0.11 |
| Lu47 | 3.30 | 3.20 0.00 −0.79 | 0.10 |
| Ga22 | 3.36 | −1.28 2.11 −2.28 | 0.12 |
| Ga30 | 3.37 | −1.29 −2.12 −2.28 | 0.11 |
| Ga18 | 3.39 | 1.32 2.12 −2.29 | 0.09 |

E_defect − E_perfect = −3450.2372 − (−3439.2492) = −10.988 eV.

With the second sampling of k the same atoms gave this.

```
   1 F= -.34505421E+04 E0= -.34504720E+04  d E =-.140226E+00
```

There the difference is −3450.4720 − (−3439.4165) = −11.055 eV, which is the one used, as that mesh is denser. The error bar is √(0.068² + 0.001²), which is rounded to 0.07 eV.

Against the pure elements, E_f = −11.055 + (−37.293) − (−51.380) = 3.03 ± 0.07 eV. It becomes 3.03 + (−0.91) − (0.09) = 2.03 eV when Lu-rich and 3.03 + (−1.58) − (0.09) = 1.36 eV when Lu-poor.

## All the formation energies

| Defect | Lu-rich (eV) | Lu-poor (eV) | Error bar (eV) |
|---|---|---|---|
| Ga vacancy | 1.18 | 1.51 | 0.02 |
| Ga-on-Lu antisite | 1.28 | 0.28 | 0.01 |
| Ga-on-W antisite | 1.26 | 0.93 | 0.04 |
| Lu vacancy | 1.87 | 1.20 | 0.01 |
| Lu-on-Ga antisite | 2.53 | 3.54 | 0.03 |
| Lu-on-W antisite | 2.04 | 2.71 | 0.02 |
| W vacancy | 2.74 | 2.74 | 0.04 |
| W-on-Ga antisite | 2.40 | 2.74 | 0.16 |
| W-on-Lu antisite | 2.03 | 1.36 | 0.07 |

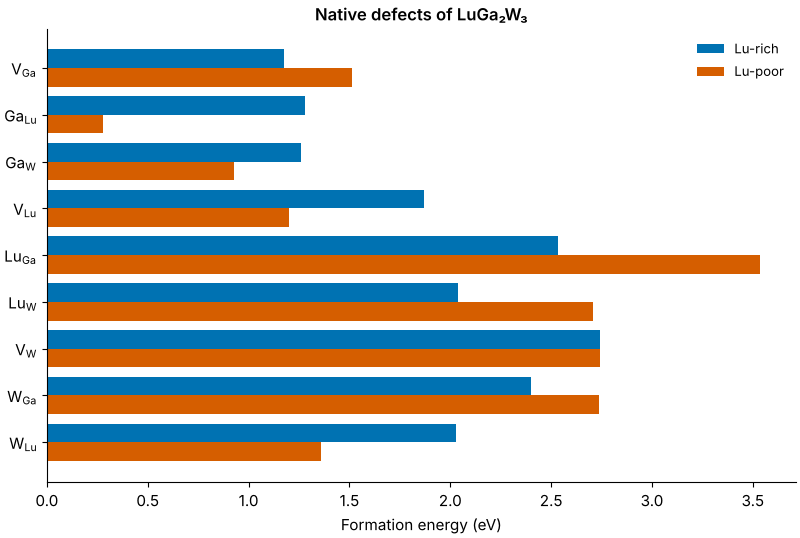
Each defect's formation energy under Lu-rich and Lu-poor conditions. V is a vacancy. A pair of elements is an atom of the first on a site of the second.

## Disorder that keeps the composition

A set of defects that keeps the composition has an energy that depends on no chemical potential. Its members are far apart. In its error bar their changes with k add with their signs.

| Set | Defects | Their E_f against the pure elements (eV) | Sum (eV) | For each defect (eV) |
|---|---|---|---|---|
| Ga–W exchange | Ga-on-W antisite, W-on-Ga antisite | (0.76) + (2.90) | 3.66 ± 0.12 | 1.83 |
| Ga–Lu exchange | Ga-on-Lu antisite, Lu-on-Ga antisite | (1.79) + (2.03) | 3.81 ± 0.03 | 1.91 |
| Lu–W exchange | Lu-on-W antisite, W-on-Lu antisite | (1.04) + (3.03) | 4.07 ± 0.05 | 2.03 |
| Schottky set | 2 × Ga vacancy, Lu vacancy, 3 × W vacancy | 2 × (1.58) + (2.78) + 3 × (2.65), with 6 atoms returned to the crystal at −0.244 each | 12.45 ± 0.13 | 2.07 |

## Limits

The supercell has 96 atoms, and no larger one was tried. Each kind was calculated on one site, from one start. Clusters and impurities are left out, so the cheapest defect is only that among defects of single atoms. The error bars cover the k-points, and the unfinished relaxation, and leave out the cell's size, the functional and any lower minimum that no start found.
